# The electronic properties of each polymorph of K7Na7Tl7Ag7Hg8O18

The nominal charges in K7Na7Tl7Ag7Hg8O18 are K +1, Na +1, Tl +1, Ag +1, Hg +1 and O -2. A search with a learned interatomic potential found its low states, of which a few were chosen to stand for the rest. The states were relaxed in DFT (VASP 6.6.1, r²SCAN+rVV10, PAW, a cutoff of 600 eV, no spin-orbit coupling and no U), keeping their symmetry. They were picked by the potential's energies, as the lowest states of the close polymorphs and of some unlike ones, with samples of the orderings, so some low states are left out. The relaxations used a coarser k-mesh than the final energies and bands. A structure is given by its space group, its conventional cell in Å and degrees, and one atom of each site, with its Wyckoff position and fractional coordinates. Wave vectors and meshes refer to the primitive cell that was calculated, which isn't always the one printed. An atom's neighbours are those within 1.2 times the distance of its nearest, with each distance scaled by the two atoms' covalent radii, and any within the sum of those radii.

The states, with their space group (at a looser tolerance than in the listed structures), their energy in meV per atom above the lowest in DFT and in the learned potential, their volume in Å³/atom, and their r²SCAN+rVV10 gap in eV:
F1-1 (one ordering of polymorph F1), P1: 0.0, 0.0, 18.98, 0.93 (1.49 in the hybrid)
F1-7 (an ordering of polymorph F1), P1: +4.1, +2.5, 19.07, 1.11 (1.71 in the hybrid)
F1-16 (an ordered state), P1: +4.5, +4.1, 18.86, 1.07 (1.66 in the hybrid)
F1-12 (an ordered state), P1: +5.0, +3.1, 18.99, 1.01 (1.58 in the hybrid)
S17 (an ordered state), P1: +6.6, +5.6, 19.16, 0.96 (1.48 in the hybrid)
F1-38 (an ordering of polymorph F1), P1: +7.6, +6.6, 18.87, 1.06 (1.64 in the hybrid)
F1-20 (an ordered state), P1: +9.4, +5.0, 19.10, 0.89 (1.44 in the hybrid)
S19 (an ordered state), P1: +9.9, +6.0, 19.41, 1.10 (1.70 in the hybrid)
S15 (an ordered state), P1: +11.8, +5.2, 19.47, 0.79 (1.35 in the hybrid)
S67 (an ordered state), P1: +15.2, +9.6, 19.94, 0.83 (1.41 in the hybrid)
S89 (an ordered state of polymorph S67), P1: +16.0, +10.3, 19.92, 0.79 (1.35 in the hybrid)
S10 (an ordered state), P1: +16.9, +4.8, 19.30, 0.97 (1.53 in the hybrid)
F1-334 (an ordering of polymorph F1), P1: +17.0, +18.4, 19.21, 0.84 (1.40 in the hybrid)
S91 (an ordered state), P1: +18.1, +10.3, 20.05, 0.99 (1.56 in the hybrid)
S114 (an ordered state), P1: +18.4, +11.0, 19.87, 0.87 (1.42 in the hybrid)
F1-SQS (a special quasirandom structure of polymorph F1), P1: +70.0, +106.6, 19.83, 0.89 (1.48 in the hybrid)
The hybrid's share of exact exchange is 1/ε∞. For S10, F1-334, F1-38, F1-7, F1-12, S114, F1-16, S15, S67, S89, S91, F1-20, S17 and S19 it was taken from another low structure's ε∞. Any other ordering takes its framework's.

The polymorphs in DFT, with the static energy of the lowest state calculated for each, in meV per atom above the lowest of all and then against the competing mixture:
F1: 0.0, +136.5
F1-16: +4.5, +141.1
F1-12: +5.0, +141.5
S17: +6.6, +143.1
F1-20: +9.4, +145.9
S19: +9.9, +146.5
S15: +11.8, +148.3
S67: +15.2, +151.7
S10: +16.9, +153.5
S91: +18.1, +154.6
S114: +18.4, +154.9
In static DFT K7Na7Tl7Ag7Hg8O18 lies 136.5 meV/atom above Na5TlO4, Ag3Hg, K2HgO2, KTlO, NaTlO2 and Hg, which are DFT's lowest mixture of the solids that the potential put in a mixture at any temperature. With the potential's free energies shifted by DFT, the lowest polymorph with DFT and its free energy above the products in meV per atom are F1 at +133.8 at 100 K, F1 at +129.1 at 300 K, F1 at +125.6 at 450 K, F1 at +122.1 at 600 K and F1 at +143.9 at 900 K. On that basis, at 100 K K7Na7Tl7Ag7Hg8O18 is unstable, and would split into Ag3Hg, Hg, K2HgO2, KTlO, Na5TlO4 and NaTlO2; at 300, 450 and 600 K it is unstable, and would split into Ag, Hg, K2HgO2, KTlO, Na5TlO4 and NaTlO2; at 900 K it is unstable, and would split into Ag, K2HgO2, KTlO, Na5TlO4, NaTlO2 and Hg gas.

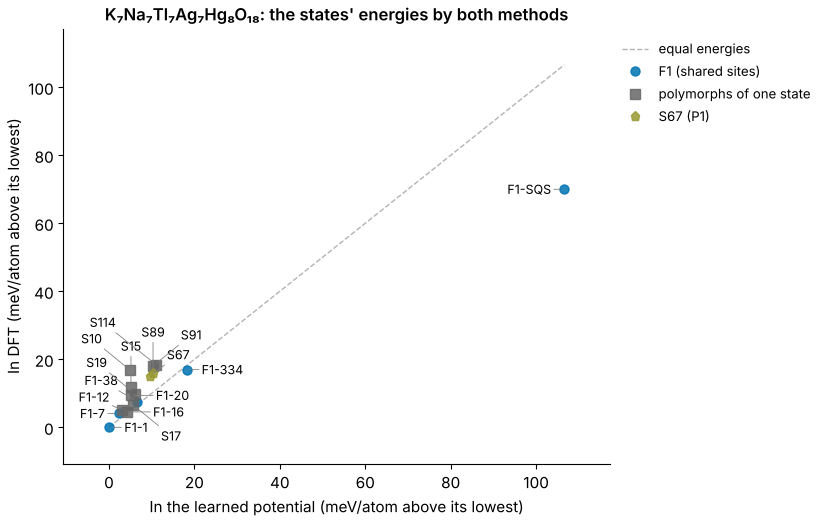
The static energies of the 16 states relaxed in r²SCAN+rVV10 against the learned potential's, by polymorph. Both put F1-1 lowest. After a common shift the two differ by 10.4 meV/atom, as a root mean square.

## Each polymorph's properties

Each polymorph has its own properties, averaged over its own orderings and no others. An ordering's share is the potential's, for all the orderings that it stands for, times the Boltzmann factor of what DFT changes in the energy of its cell. Where one ordering's DFT energy is rough, its polymorph keeps the potential's shares, and DFT moves no weight. An error of 1 meV per atom in a large cell is several kT, so DFT's shares can fall on one ordering by chance, and the average under the potential's own shares follows in brackets. The spread is that over the orderings. The polymorphs' properties are for static structures, with no thermal expansion and no shift of the gap by vibrations.

Polymorph F1 at 100 K: F1-1 100%. That is 1.0 effective orderings, and DFT moved under 0.05% of the weight.
volume: 18.98 Å³/atom
r²SCAN+rVV10 gap: 0.933 eV
r²SCAN+rVV10 direct gap: 0.994 eV
gap in the hybrid: 1.487 eV
mean inverse hole mass: 0.39 per electron mass
mean inverse electron mass: 0.65 per electron mass
framework's ε∞: 7.55

Polymorph F1 at 200 K: F1-1 100%. That is 1.0 effective orderings, and DFT moved 0.6% of the weight.
volume: 18.98 Å³/atom, spread 0.00 (18.98)
r²SCAN+rVV10 gap: 0.933 eV, spread 0.001 (0.934)
r²SCAN+rVV10 direct gap: 0.994 eV, spread 0.001 (0.994)
gap in the hybrid: 1.487 eV, spread 0.001 (1.489)
mean inverse hole mass: 0.39 per electron mass, spread 0.00 (0.39)
mean inverse electron mass: 0.65 per electron mass, spread 0.00 (0.65)
framework's ε∞: 7.55

Polymorph F1 at 300 K: F1-1 100%. That is 1.0 effective orderings, and DFT moved 2.5% of the weight.
volume: 18.98 Å³/atom, spread 0.00 (18.98)
r²SCAN+rVV10 gap: 0.933 eV, spread 0.005 (0.938)
r²SCAN+rVV10 direct gap: 0.994 eV, spread 0.004 (0.997)
gap in the hybrid: 1.488 eV, spread 0.007 (1.493)
mean inverse hole mass: 0.39 per electron mass, spread 0.00 (0.39)
mean inverse electron mass: 0.65 per electron mass, spread 0.02 (0.66)
framework's ε∞: 7.55

Polymorph F1 at 450 K: F1-1 99%. That is 1.0 effective orderings, and DFT moved 6.9% of the weight.
volume: 18.98 Å³/atom, spread 0.01 (18.98)
r²SCAN+rVV10 gap: 0.935 eV, spread 0.017 (0.947)
r²SCAN+rVV10 direct gap: 0.995 eV, spread 0.011 (1.003)
gap in the hybrid: 1.490 eV, spread 0.021 (1.505)
mean inverse hole mass: 0.39 per electron mass, spread 0.00 (0.39)
mean inverse electron mass: 0.65 per electron mass, spread 0.07 (0.70)
framework's ε∞: 7.55

Polymorph F1 at 600 K: F1-1 95%, F1-7 2.7%, F1-334 1.3%, F1-38 1.0%. That is 1.1 effective orderings, and DFT moved 12% of the weight.
volume: 18.98 Å³/atom, spread 0.03 (18.99)
r²SCAN+rVV10 gap: 0.938 eV, spread 0.033 (0.959)
r²SCAN+rVV10 direct gap: 0.996 eV, spread 0.026 (1.011)
gap in the hybrid: 1.494 eV, spread 0.041 (1.520)
mean inverse hole mass: 0.39 per electron mass, spread 0.01 (0.39)
mean inverse electron mass: 0.67 per electron mass, spread 0.14 (0.73)
framework's ε∞: 7.55, over 95% of the weight

Polymorph F1 at 750 K: F1-1 66%, F1-334 27%, F1-7 4.0%, F1-38 3.3%. That is 2.0 effective orderings, and DFT moved 18% of the weight.
volume: 19.04 Å³/atom, spread 0.11 (19.00)
r²SCAN+rVV10 gap: 0.920 eV, spread 0.061 (0.963)
r²SCAN+rVV10 direct gap: 0.966 eV, spread 0.069 (1.008)
gap in the hybrid: 1.479 eV, spread 0.068 (1.528)
mean inverse hole mass: 0.38 per electron mass, spread 0.02 (0.39)
mean inverse electron mass: 0.85 per electron mass, spread 0.33 (0.80)
framework's ε∞: 7.55, over 66% of the weight

Polymorph F1 at 900 K: F1-334 76%, F1-1 19%, F1-38 2.7%, F1-7 1.9%. That is 1.6 effective orderings, and DFT moved 28% of the weight.
volume: 19.15 Å³/atom, spread 0.10 (19.09)
r²SCAN+rVV10 gap: 0.871 eV, spread 0.059 (0.918)
r²SCAN+rVV10 direct gap: 0.898 eV, spread 0.068 (0.949)
gap in the hybrid: 1.433 eV, spread 0.063 (1.484)
mean inverse hole mass: 0.37 per electron mass, spread 0.02 (0.38)
mean inverse electron mass: 1.18 per electron mass, spread 0.30 (1.03)
framework's ε∞: 7.55, over 19% of the weight

Polymorph F1 at 1050 K: F1-334 93%, F1-1 4.5%, F1-38 1.4%. That is 1.1 effective orderings, and DFT moved 11% of the weight.
volume: 19.19 Å³/atom, spread 0.06 (19.17)
r²SCAN+rVV10 gap: 0.852 eV, spread 0.038 (0.872)
r²SCAN+rVV10 direct gap: 0.872 eV, spread 0.042 (0.894)
gap in the hybrid: 1.413 eV, spread 0.041 (1.435)
mean inverse hole mass: 0.37 per electron mass, spread 0.02 (0.38)
mean inverse electron mass: 1.29 per electron mass, spread 0.18 (1.23)
framework's ε∞: 7.55, over 4.5% of the weight

Polymorph F1 at 1200 K: F1-334 98%, F1-1 1.4%. That is 1.1 effective orderings, and DFT moved 4.1% of the weight.
volume: 19.20 Å³/atom, spread 0.04 (19.19)
r²SCAN+rVV10 gap: 0.847 eV, spread 0.026 (0.854)
r²SCAN+rVV10 direct gap: 0.866 eV, spread 0.028 (0.874)
gap in the hybrid: 1.408 eV, spread 0.028 (1.417)
mean inverse hole mass: 0.37 per electron mass, spread 0.01 (0.37)
mean inverse electron mass: 1.32 per electron mass, spread 0.12 (1.30)
framework's ε∞: 7.55, over 1.4% of the weight

Polymorph F1 at 1500 K: F1-334 99%. That is 1.0 effective orderings, and DFT moved 0.9% of the weight.
volume: 19.21 Å³/atom, spread 0.02 (19.21)
r²SCAN+rVV10 gap: 0.844 eV, spread 0.015 (0.846)
r²SCAN+rVV10 direct gap: 0.863 eV, spread 0.015 (0.865)
gap in the hybrid: 1.405 eV, spread 0.016 (1.407)
mean inverse hole mass: 0.37 per electron mass, spread 0.01 (0.37)
mean inverse electron mass: 1.34 per electron mass, spread 0.06 (1.33)
framework's ε∞: 7.55, over 0.2% of the weight

Polymorph F1 at 1800 K: F1-334 100%. That is 1.0 effective orderings, and DFT moved 0.2% of the weight.
volume: 19.21 Å³/atom, spread 0.01 (19.21)
r²SCAN+rVV10 gap: 0.843 eV, spread 0.009 (0.844)
r²SCAN+rVV10 direct gap: 0.862 eV, spread 0.009 (0.863)
gap in the hybrid: 1.405 eV, spread 0.010 (1.405)
mean inverse hole mass: 0.37 per electron mass, spread 0.00 (0.37)
mean inverse electron mass: 1.34 per electron mass, spread 0.04 (1.34)
framework's ε∞: 7.55, over 0.1% of the weight

Polymorph F1-16, which is taken as one ordered structure:
volume: 18.86 Å³/atom
r²SCAN+rVV10 gap: 1.070 eV
r²SCAN+rVV10 direct gap: 1.076 eV
gap in the hybrid: 1.658 eV
mean inverse hole mass: 0.55 per electron mass
mean inverse electron mass: 0.43 per electron mass

Polymorph F1-12, which is taken as one ordered structure:
volume: 18.99 Å³/atom
r²SCAN+rVV10 gap: 1.011 eV
r²SCAN+rVV10 direct gap: 1.086 eV
gap in the hybrid: 1.575 eV
mean inverse hole mass: 0.54 per electron mass
mean inverse electron mass: 0.68 per electron mass

Polymorph S17, which is taken as one ordered structure:
volume: 19.16 Å³/atom
r²SCAN+rVV10 gap: 0.956 eV
r²SCAN+rVV10 direct gap: 0.985 eV
gap in the hybrid: 1.482 eV
mean inverse hole mass: 0.63 per electron mass
mean inverse electron mass: 0.52 per electron mass

Polymorph F1-20, which is taken as one ordered structure:
volume: 19.10 Å³/atom
r²SCAN+rVV10 gap: 0.889 eV
r²SCAN+rVV10 direct gap: 1.007 eV
gap in the hybrid: 1.437 eV
mean inverse hole mass: 0.37 per electron mass
mean inverse electron mass: 0.90 per electron mass

Polymorph S19, which is taken as one ordered structure:
volume: 19.41 Å³/atom
r²SCAN+rVV10 gap: 1.105 eV
r²SCAN+rVV10 direct gap: 1.136 eV
gap in the hybrid: 1.700 eV
mean inverse hole mass: 0.43 per electron mass
mean inverse electron mass: 0.54 per electron mass

Polymorph S15, which is taken as one ordered structure:
volume: 19.47 Å³/atom
r²SCAN+rVV10 gap: 0.789 eV
r²SCAN+rVV10 direct gap: 0.806 eV
gap in the hybrid: 1.350 eV
mean inverse hole mass: 0.70 per electron mass
mean inverse electron mass: 1.21 per electron mass

Polymorph S67 at 100 K, from its state S67 alone, its lowest in free energy:
volume: 19.94 Å³/atom
r²SCAN+rVV10 gap: 0.830 eV
r²SCAN+rVV10 direct gap: 0.887 eV
gap in the hybrid: 1.410 eV
mean inverse hole mass: 0.58 per electron mass
mean inverse electron mass: 1.11 per electron mass

Polymorph S67 at 200 K, from its state S67 alone, its lowest in free energy:
volume: 19.94 Å³/atom
r²SCAN+rVV10 gap: 0.830 eV
r²SCAN+rVV10 direct gap: 0.887 eV
gap in the hybrid: 1.410 eV
mean inverse hole mass: 0.58 per electron mass
mean inverse electron mass: 1.11 per electron mass

Polymorph S67 at 300 K, from its state S67 alone, its lowest in free energy:
volume: 19.94 Å³/atom
r²SCAN+rVV10 gap: 0.830 eV
r²SCAN+rVV10 direct gap: 0.887 eV
gap in the hybrid: 1.410 eV
mean inverse hole mass: 0.58 per electron mass
mean inverse electron mass: 1.11 per electron mass

Polymorph S67 at 450 K, from its state S89 alone, its lowest in free energy:
volume: 19.92 Å³/atom
r²SCAN+rVV10 gap: 0.787 eV
r²SCAN+rVV10 direct gap: 0.847 eV
gap in the hybrid: 1.350 eV
mean inverse hole mass: 0.70 per electron mass
mean inverse electron mass: 0.80 per electron mass

Polymorph S67 at 600 K, from its state S89 alone, its lowest in free energy:
volume: 19.92 Å³/atom
r²SCAN+rVV10 gap: 0.787 eV
r²SCAN+rVV10 direct gap: 0.847 eV
gap in the hybrid: 1.350 eV
mean inverse hole mass: 0.70 per electron mass
mean inverse electron mass: 0.80 per electron mass

Polymorph S67 at 750 K, from its state S89 alone, its lowest in free energy:
volume: 19.92 Å³/atom
r²SCAN+rVV10 gap: 0.787 eV
r²SCAN+rVV10 direct gap: 0.847 eV
gap in the hybrid: 1.350 eV
mean inverse hole mass: 0.70 per electron mass
mean inverse electron mass: 0.80 per electron mass

Polymorph S67 at 900 K, from its state S89 alone, its lowest in free energy:
volume: 19.92 Å³/atom
r²SCAN+rVV10 gap: 0.787 eV
r²SCAN+rVV10 direct gap: 0.847 eV
gap in the hybrid: 1.350 eV
mean inverse hole mass: 0.70 per electron mass
mean inverse electron mass: 0.80 per electron mass

Polymorph S67 at 1050 K, from its state S89 alone, its lowest in free energy:
volume: 19.92 Å³/atom
r²SCAN+rVV10 gap: 0.787 eV
r²SCAN+rVV10 direct gap: 0.847 eV
gap in the hybrid: 1.350 eV
mean inverse hole mass: 0.70 per electron mass
mean inverse electron mass: 0.80 per electron mass

Polymorph S67 at 1200 K, from its state S89 alone, its lowest in free energy:
volume: 19.92 Å³/atom
r²SCAN+rVV10 gap: 0.787 eV
r²SCAN+rVV10 direct gap: 0.847 eV
gap in the hybrid: 1.350 eV
mean inverse hole mass: 0.70 per electron mass
mean inverse electron mass: 0.80 per electron mass

Polymorph S67 at 1500 K, from its state S89 alone, its lowest in free energy:
volume: 19.92 Å³/atom
r²SCAN+rVV10 gap: 0.787 eV
r²SCAN+rVV10 direct gap: 0.847 eV
gap in the hybrid: 1.350 eV
mean inverse hole mass: 0.70 per electron mass
mean inverse electron mass: 0.80 per electron mass

Polymorph S67 at 1800 K, from its state S89 alone, its lowest in free energy:
volume: 19.92 Å³/atom
r²SCAN+rVV10 gap: 0.787 eV
r²SCAN+rVV10 direct gap: 0.847 eV
gap in the hybrid: 1.350 eV
mean inverse hole mass: 0.70 per electron mass
mean inverse electron mass: 0.80 per electron mass

Polymorph S10, which is taken as one ordered structure:
volume: 19.30 Å³/atom
r²SCAN+rVV10 gap: 0.972 eV
r²SCAN+rVV10 direct gap: 1.194 eV
gap in the hybrid: 1.527 eV
mean inverse hole mass: 0.71 per electron mass
mean inverse electron mass: 0.80 per electron mass

Polymorph S91, which is taken as one ordered structure:
volume: 20.05 Å³/atom
r²SCAN+rVV10 gap: 0.989 eV
r²SCAN+rVV10 direct gap: 0.992 eV
gap in the hybrid: 1.563 eV
mean inverse hole mass: 0.24 per electron mass
mean inverse electron mass: 0.64 per electron mass

Polymorph S114, which is taken as one ordered structure:
volume: 19.87 Å³/atom
r²SCAN+rVV10 gap: 0.871 eV
r²SCAN+rVV10 direct gap: 0.928 eV
gap in the hybrid: 1.423 eV
mean inverse hole mass: 0.18 per electron mass
mean inverse electron mass: 0.33 per electron mass

The average r²SCAN+rVV10 gap of polymorph F1 at 300 K, as each ordering's share times its value:
F1-1: 0.9990 × 0.933 = 0.9323
F1-7: 0.0009 × 1.109 = 0.0010
The sum is 0.9333 over shares of 0.9999, which gives 0.933 eV.

The average r²SCAN+rVV10 gap of polymorph F1 at 900 K, as each ordering's share times its value:
F1-334: 0.7616 × 0.843 = 0.6420
F1-1: 0.1917 × 0.933 = 0.1789
F1-38: 0.0273 × 1.061 = 0.0290
F1-7: 0.0194 × 1.109 = 0.0215
The sum is 0.8713 over shares of 1.0000, which gives 0.871 eV.

The mean density of states of polymorph F1 at 300 K, per eV and atom, every 0.2 eV from -8 eV, with each ordering's valence top or Fermi level at 0:
0.41 0.63 0.60 0.96 1.22 1.08 1.04 0.85 0.75 0.41 0.24 0.24 0.29 0.32 0.34 0.39 0.70 0.82 0.92 0.97 0.90 0.89 0.95 0.60 0.57 0.57 0.63 0.58 0.55 0.65 0.79 0.88 1.04 0.86 0.85 0.53 0.33 0.15 0.14 0.13 0.11 0.01 0.00 0.00 0.01 0.10 0.20 0.23 0.18 0.17 0.27 0.25 0.28 0.27 0.26 0.30 0.29 0.27 0.27 0.33 0.28 0.28 0.26 0.31 0.33 0.32 0.33 0.35 0.32 0.35 0.40 0.38 0.37 0.38 0.40 0.41 0.46 0.44

The mean density of states of polymorph F1 at 900 K, per eV and atom, every 0.2 eV from -8 eV, with each ordering's valence top or Fermi level at 0:
0.38 0.62 0.93 0.92 1.28 1.05 1.06 0.85 0.48 0.31 0.22 0.26 0.30 0.31 0.43 0.42 0.63 0.87 1.03 1.02 0.81 0.70 0.91 0.71 0.56 0.60 0.56 0.60 0.63 0.69 0.77 0.86 0.96 0.95 0.74 0.47 0.26 0.18 0.17 0.13 0.10 0.01 0.00 0.00 0.03 0.16 0.21 0.16 0.17 0.22 0.26 0.27 0.25 0.27 0.30 0.26 0.28 0.30 0.29 0.28 0.28 0.26 0.26 0.29 0.36 0.34 0.34 0.36 0.35 0.36 0.36 0.37 0.38 0.37 0.38 0.43 0.44 0.46

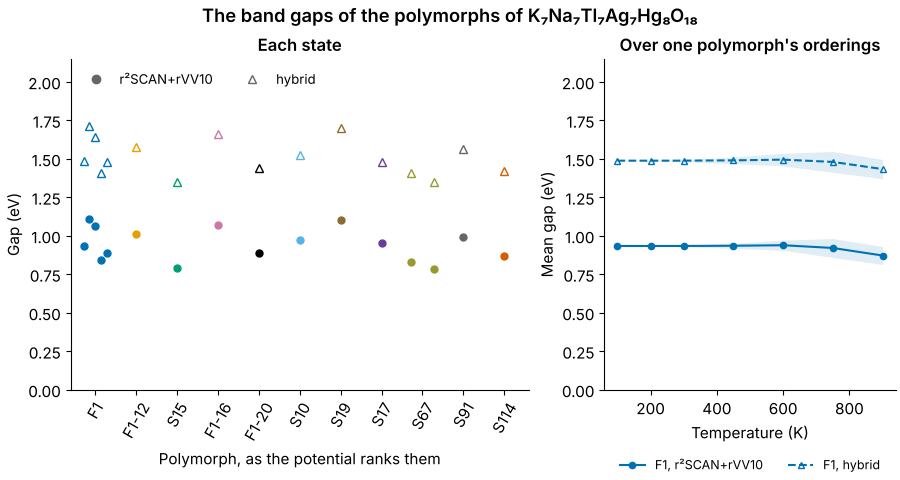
Left, the gaps of each polymorph's states that have DFT, with the hybrid's as triangles; in r²SCAN+rVV10 F1 has 0.84 to 1.11 eV, counting the cell that began quasirandom. Right, each polymorph with shared sites averaged over its own static orderings alone, with their spread shaded. In r²SCAN+rVV10 F1 has 0.93 eV at 300 K and 0.87 at 900 K.

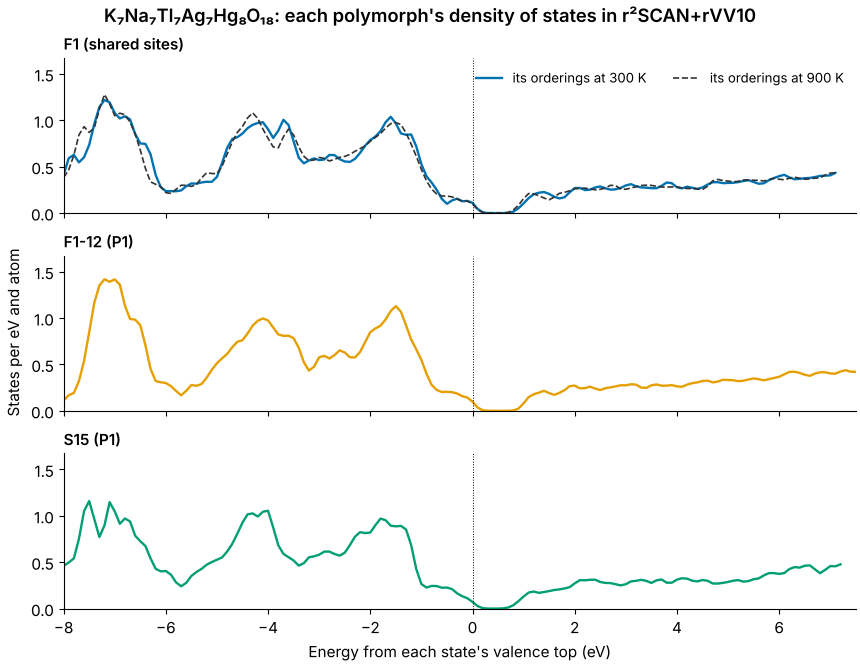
The density of states of F1, F1-12 and S15, the lowest 3 polymorphs in the potential at 300 K that have DFT. F1 is averaged over its own static orderings, as weighted at 300 and 900 K. Each state's valence top is put at 0, and each is smeared by 0.1 eV.
